# The statistical mechanics of MnV3Pd2F21

The nominal charges in MnV3Pd2F21 are Mn +2, V +5, Pd +2 and F -1. This works out the orderings within each of its polymorphs, which polymorph is lowest at each temperature, and whether it would split into other compounds. These energies come from a learned interatomic potential, not from DFT, and are for static structures at zero pressure. Heights are in meV per atom above the lowest state that the search found. A structure is given by its space group, its conventional cell in Å and degrees, and one atom of each site, with its Wyckoff position and fractional coordinates. Wave vectors and meshes refer to the primitive cell that was calculated, which isn't always the one printed. An atom's neighbours are those within 1.2 times the distance of its nearest, with each distance scaled by the two atoms' covalent radii, and any within the sum of those radii.

## Exchanges

The energy in eV to exchange two atoms and relax, from the cheapest to the dearest exchange tried:
In S1, in a cell of 54 atoms: V with Mn, 0.92 to 1.54; V with Pd, 1.48 to 2.28; Mn with Pd, 0.66 to 1.09.
In S2, in a cell of 54 atoms: V with Mn, 0.94 to 1.64; V with Pd, 0.26 to 2.67; Mn with Pd, 0.11 to 1.53.
In S43, in a cell of 54 atoms: V with Mn, 0.93 to 1.76; V with Pd, 1.86 to 2.63; Mn with Pd, 0.21 to 1.16.
In S101, in a cell of 54 atoms: V with Mn, 0.92 to 1.71; V with Pd, 0.13 to 2.85; Mn with Pd, 0.21 to 0.95.

## Framework F1

Framework F1 was taken from state S2. In its cell of 54 atoms, V, Mn and Pd share sites, which gives 13860 arrangements. With the shared sites taken as alike it has space group P-1, and 2 symmetry operations map the cell on itself. 1216 distinct ones were relaxed. A lattice cluster expansion proposed most of them, by importance sampling, but every energy is the potential's own. In 7 the atoms left the framework as they relaxed.

At 300 K, kT = 0.02585 eV. For F1, the 10 largest terms g exp(−ΔE/kT), with ΔE in eV for the cell of 54 atoms above its lowest ordering, and g the number of arrangements that an ordering stands for:
1 × exp(−0.0000/0.02585) = 1
1 × exp(−0.0595/0.02585) = 0.1001
1 × exp(−0.1741/0.02585) = 0.001189
1 × exp(−0.2456/0.02585) = 7.486e-05
1 × exp(−0.2945/0.02585) = 1.13e-05
1 × exp(−0.5943/0.02585) = 1.039e-10
1 × exp(−0.6726/0.02585) = 5.027e-12
1 × exp(−0.7684/0.02585) = 1.236e-13
1 × exp(−0.8030/0.02585) = 3.233e-14
1 × exp(−0.9436/0.02585) = 1.407e-16
The other 1206 orderings add 0.
Z = 1.101, so F = −kT ln Z = -0.0025 eV for the cell, or -0.05 meV/atom. The mean ΔE is 0.0056 eV, so S = ln Z + ⟨ΔE⟩/kT = 0.097 + 0.217 = 0.314 k for the cell, against ln 13860 = 9.537 k for a random arrangement.

At 900 K, kT = 0.07756 eV. For F1, the 10 largest terms g exp(−ΔE/kT), with ΔE in eV for the cell of 54 atoms above its lowest ordering, and g the number of arrangements that an ordering stands for:
1 × exp(−0.0000/0.07756) = 1
1 × exp(−0.0595/0.07756) = 0.4643
1 × exp(−0.1741/0.07756) = 0.106
1 × exp(−0.2456/0.07756) = 0.04214
1 × exp(−0.2945/0.07756) = 0.02244
1 × exp(−0.5943/0.07756) = 0.0004701
1 × exp(−0.6726/0.07756) = 0.0001713
1 × exp(−0.7684/0.07756) = 4.981e-05
1 × exp(−0.8030/0.07756) = 3.186e-05
1 × exp(−0.9436/0.07756) = 5.201e-06
The other 1206 orderings add 3.365e-06.
Z = 1.636, so F = −kT ln Z = -0.0382 eV for the cell, or -0.71 meV/atom. The mean ΔE is 0.0388 eV, so S = ln Z + ⟨ΔE⟩/kT = 0.492 + 0.501 = 0.993 k for the cell, against ln 13860 = 9.537 k for a random arrangement.

For F1 against temperature: the mean energy and the free energy of the arrangements (meV/atom above the lowest state, without vibrations), their entropy and heat capacity (k per atom), the lowest ordering's share, and the Warren–Cowley parameters of nearest shared sites (V-Mn, V-Pd, Mn-Pd), which are negative where unlike neighbours are commoner than by chance. Where the atoms' sizes differ much, that shell can miss the longer bonds, and since the parameters are normalised by the overall composition they can then pass their usual bounds. An ordering's symmetry copies count as arrangements here. A random arrangement's entropy is 0.177 k per atom.
100 K: E -0.2, F -0.2, S 0.000, C 0.001, lowest 100%, α 0.54 -0.61 -1.77
200 K: E -0.2, F -0.2, S 0.003, C 0.007, lowest 97%, α 0.50 -0.59 -1.73
300 K: E -0.1, F -0.3, S 0.006, C 0.009, lowest 91%, α 0.41 -0.55 -1.64
450 K: E 0.0, F -0.4, S 0.010, C 0.011, lowest 81%, α 0.29 -0.49 -1.52
600 K: E +0.2, F -0.5, S 0.013, C 0.012, lowest 73%, α 0.20 -0.44 -1.42
750 K: E +0.3, F -0.7, S 0.016, C 0.013, lowest 67%, α 0.13 -0.41 -1.35
900 K: E +0.5, F -0.9, S 0.018, C 0.014, lowest 61%, α 0.07 -0.38 -1.29
1050 K: E +0.7, F -1.2, S 0.020, C 0.013, lowest 56%, α 0.03 -0.36 -1.25
1200 K: E +0.8, F -1.5, S 0.022, C 0.013, lowest 52%, α -0.01 -0.34 -1.21
1500 K: E +1.2, F -2.1, S 0.025, C 0.015, lowest 46%, α -0.06 -0.32 -1.15
1800 K: E +1.6, F -2.8, S 0.028, C 0.019, lowest 41%, α -0.10 -0.30 -1.10

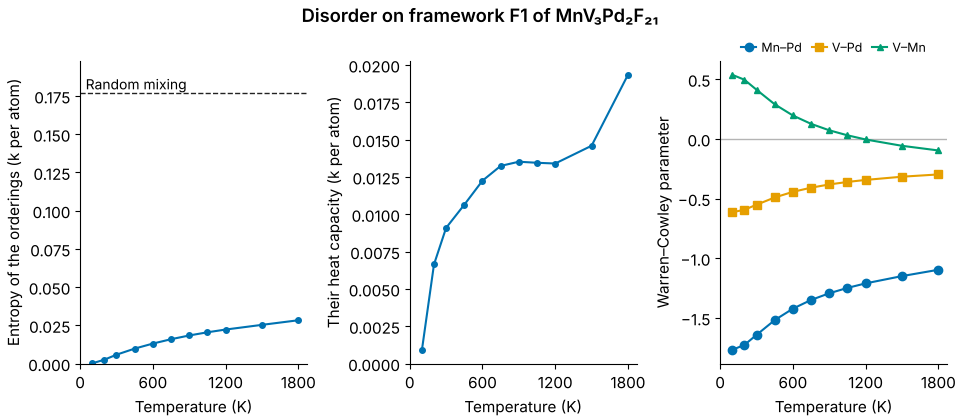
The orderings of framework F1 in equilibrium, without vibrations. Their entropy is 0.006 k per atom at 300 K and 0.018 at 900 K, against 0.177 for random mixing. A negative Warren–Cowley parameter means that unlike neighbours are commoner than by chance.

The lowest ordering of F1:
P1; a 7.114, b 7.115, c 15.350, α 94.5, β 94.3, γ 94.1
Mn 0.998 0.000 0.500
Mn 0.000 0.000 0.000
V 0.749 0.875 0.773
V 0.251 0.124 0.227
V 0.122 0.256 0.727
V 0.878 0.744 0.273
V 0.500 0.500 0.000
V 0.498 0.500 0.500
Pd 0.000 0.500 0.000
Pd 0.500 0.000 0.000
Pd 0.998 0.500 0.500
Pd 0.498 0.000 0.500
F 0.677 0.623 0.296
F 0.876 0.915 0.373
F 0.087 0.401 0.818
F 0.967 0.373 0.660
F 0.915 0.599 0.182
F 0.031 0.628 0.341
F 0.322 0.378 0.703
F 0.122 0.085 0.626
F 0.425 0.734 0.958
F 0.228 0.925 0.465
F 0.265 0.575 0.541
F 0.075 0.770 0.035
F 0.925 0.230 0.965
F 0.732 0.425 0.458
F 0.768 0.075 0.534
F 0.575 0.267 0.041
F 0.745 0.560 0.962
F 0.059 0.239 0.465
F 0.255 0.440 0.038
F 0.937 0.761 0.534
F 0.384 0.435 0.397
F 0.567 0.616 0.102
F 0.434 0.385 0.898
F 0.614 0.564 0.602
F 0.082 0.124 0.127
F 0.239 0.062 0.966
F 0.396 0.088 0.318
F 0.922 0.771 0.718
F 0.437 0.255 0.537
F 0.372 0.974 0.159
F 0.560 0.745 0.463
F 0.629 0.025 0.841
F 0.890 0.112 0.751
F 0.770 0.913 0.217
F 0.232 0.088 0.781
F 0.111 0.887 0.249
F 0.761 0.939 0.034
F 0.080 0.228 0.282
F 0.919 0.875 0.874
F 0.606 0.911 0.682
F 0.369 0.328 0.205
F 0.631 0.672 0.795
Mn has 6 F at 1.85–2.09 Å; V has 6 F at 1.69–1.96 Å; Pd has 4 F at 1.95–1.98 Å.
Volume 14.26 Å³/atom. Energy -0.2 meV/atom.

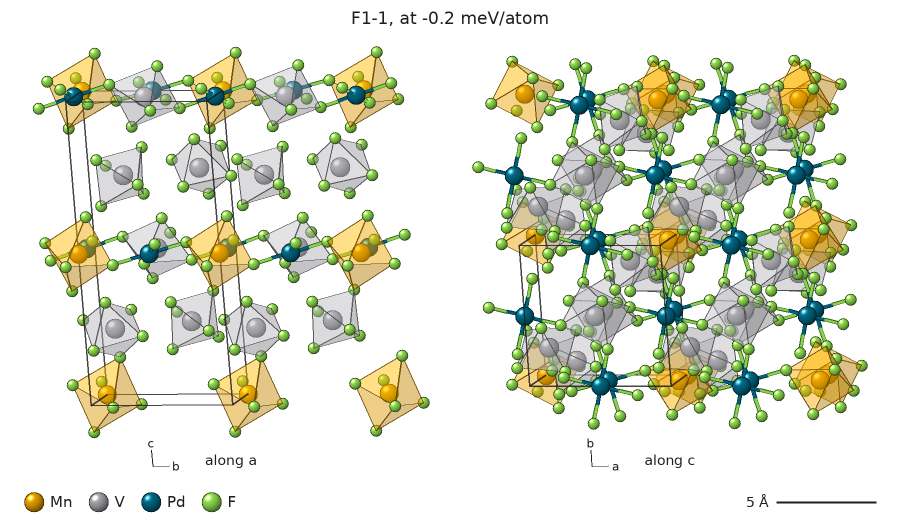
F1-1, at -0.2 meV/atom, seen along a (left) and along c (right), with its conventional cell outlined. Polyhedra are drawn round Mn and V.

The special quasirandom structure of F1, relaxed:
P1; a 7.409, b 7.421, c 13.826, α 92.4, β 93.7, γ 92.6
Mn 0.030 0.248 0.236
Mn 0.510 0.493 0.499
V 0.953 0.737 0.762
V 0.632 0.931 0.253
V 0.497 0.507 0.003
V 0.499 0.008 0.000
V 0.999 0.004 0.001
V 0.011 0.482 0.481
Pd 0.358 0.054 0.750
Pd 0.996 0.502 0.009
Pd 0.013 0.989 0.495
Pd 0.512 0.993 0.505
F 0.506 0.255 0.742
F 0.206 0.126 0.650
F 0.498 0.026 0.141
F 0.523 0.066 0.337
F 0.515 0.984 0.863
F 0.494 0.928 0.654
F 0.468 0.765 0.247
F 0.767 0.850 0.343
F 0.270 0.558 0.050
F 0.061 0.733 0.467
F 0.454 0.748 0.460
F 0.239 0.941 0.990
F 0.760 0.069 0.014
F 0.572 0.242 0.540
F 0.959 0.245 0.518
F 0.726 0.457 0.957
F 0.439 0.253 0.000
F 0.763 0.923 0.527
F 0.559 0.764 0.008
F 0.265 0.060 0.470
F 0.588 0.576 0.617
F 0.409 0.528 0.886
F 0.587 0.502 0.121
F 0.438 0.415 0.381
F 0.939 0.920 0.873
F 0.952 0.782 0.038
F 0.980 0.593 0.663
F 0.091 0.079 0.313
F 0.766 0.520 0.459
F 0.040 0.601 0.857
F 0.249 0.468 0.531
F 0.941 0.408 0.149
F 0.783 0.151 0.244
F 0.221 0.174 0.836
F 0.766 0.839 0.170
F 0.197 0.826 0.762
F 0.047 0.228 0.970
F 0.899 0.921 0.699
F 0.052 0.078 0.133
F 0.011 0.408 0.341
F 0.740 0.673 0.784
F 0.246 0.325 0.219
Mn has 6 F at 1.70–2.05 Å; V has 5 or 6 F at 1.68–2.02 Å, not counting any longer bonds; Pd has 4 to 6 F at 1.83–2.29 Å.
Volume 14.02 Å³/atom. Energy +91.1 meV/atom.

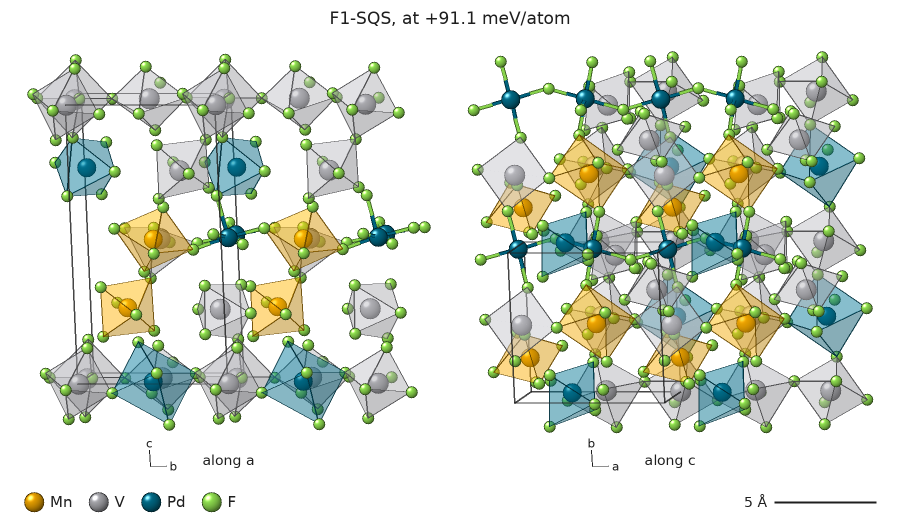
F1-SQS, at +91.1 meV/atom, seen along a (left) and along c (right), with its conventional cell outlined. Polyhedra are drawn round Mn, V and Pd where four to nine neighbours enclose it.

## Framework F2

Framework F2 was taken from state S43. In its cell of 54 atoms, Mn and Pd share sites, which gives 15 arrangements. With the shared sites taken as alike it has space group P-1, and 2 symmetry operations map the cell on itself. Symmetry leaves 15 distinct ones, and all were relaxed.

At 300 K, kT = 0.02585 eV. For F2, the 10 largest terms g exp(−ΔE/kT), with ΔE in eV for the cell of 54 atoms above its lowest ordering, and g the number of arrangements that an ordering stands for:
1 × exp(−0.0000/0.02585) = 1
1 × exp(−0.1332/0.02585) = 0.005794
1 × exp(−0.4525/0.02585) = 2.506e-08
1 × exp(−0.6848/0.02585) = 3.129e-12
1 × exp(−0.7282/0.02585) = 5.847e-13
1 × exp(−0.8140/0.02585) = 2.116e-14
1 × exp(−1.0239/0.02585) = 6.287e-18
1 × exp(−1.0307/0.02585) = 4.842e-18
1 × exp(−1.0865/0.02585) = 5.597e-19
1 × exp(−1.1550/0.02585) = 3.951e-20
The other 5 orderings add 0.
Z = 1.006, so F = −kT ln Z = -0.0001 eV for the cell, or 0.00 meV/atom. The mean ΔE is 0.0008 eV, so S = ln Z + ⟨ΔE⟩/kT = 0.006 + 0.030 = 0.035 k for the cell, against ln 15 = 2.708 k for a random arrangement.

At 900 K, kT = 0.07756 eV. For F2, the 10 largest terms g exp(−ΔE/kT), with ΔE in eV for the cell of 54 atoms above its lowest ordering, and g the number of arrangements that an ordering stands for:
1 × exp(−0.0000/0.07756) = 1
1 × exp(−0.1332/0.07756) = 0.1796
1 × exp(−0.4525/0.07756) = 0.002926
1 × exp(−0.6848/0.07756) = 0.0001463
1 × exp(−0.7282/0.07756) = 8.362e-05
1 × exp(−0.8140/0.07756) = 2.766e-05
1 × exp(−1.0239/0.07756) = 1.846e-06
1 × exp(−1.0307/0.07756) = 1.692e-06
1 × exp(−1.0865/0.07756) = 8.241e-07
1 × exp(−1.1550/0.07756) = 3.406e-07
The other 5 orderings add 2.748e-08.
Z = 1.183, so F = −kT ln Z = -0.0130 eV for the cell, or -0.24 meV/atom. The mean ΔE is 0.0215 eV, so S = ln Z + ⟨ΔE⟩/kT = 0.168 + 0.277 = 0.445 k for the cell, against ln 15 = 2.708 k for a random arrangement.

For F2 against temperature: the mean energy and the free energy of the arrangements (meV/atom above the lowest state, without vibrations), their entropy and heat capacity (k per atom), the lowest ordering's share, and the Warren–Cowley parameters of nearest shared sites (Mn-Pd), which are negative where unlike neighbours are commoner than by chance. Where the atoms' sizes differ much, that shell can miss the longer bonds, and since the parameters are normalised by the overall composition they can then pass their usual bounds. An ordering's symmetry copies count as arrangements here. A random arrangement's entropy is 0.050 k per atom.
100 K: E +4.4, F +4.4, S 0.000, C 0.000, lowest 100%, α -0.69
200 K: E +4.4, F +4.4, S 0.000, C 0.000, lowest 100%, α -0.69
300 K: E +4.4, F +4.4, S 0.001, C 0.003, lowest 99%, α -0.68
450 K: E +4.4, F +4.3, S 0.003, C 0.007, lowest 97%, α -0.67
600 K: E +4.5, F +4.3, S 0.005, C 0.008, lowest 93%, α -0.65
750 K: E +4.6, F +4.2, S 0.007, C 0.009, lowest 89%, α -0.62
900 K: E +4.8, F +4.1, S 0.008, C 0.009, lowest 85%, α -0.60
1050 K: E +4.9, F +4.0, S 0.010, C 0.009, lowest 81%, α -0.58
1200 K: E +5.0, F +3.9, S 0.011, C 0.010, lowest 77%, α -0.56
1500 K: E +5.3, F +3.5, S 0.013, C 0.012, lowest 71%, α -0.54
1800 K: E +5.6, F +3.2, S 0.016, C 0.016, lowest 66%, α -0.51

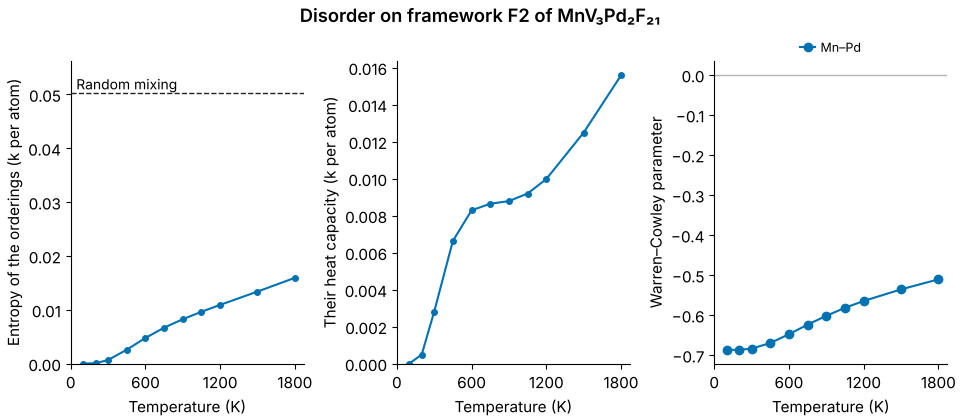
The orderings of framework F2 in equilibrium, without vibrations. Their entropy is 0.001 k per atom at 300 K and 0.008 at 900 K, against 0.050 for random mixing. A negative Warren–Cowley parameter means that unlike neighbours are commoner than by chance.

The lowest ordering of F2:
P1; a 7.060, b 7.154, c 16.001, α 85.7, β 79.3, γ 86.5
Mn 0.998 0.510 0.499
Mn 0.497 0.007 0.999
V 0.876 0.612 0.269
V 0.120 0.403 0.730
V 0.246 0.965 0.227
V 0.750 0.050 0.771
V 0.497 0.507 0.999
V 0.498 0.010 0.499
Pd 0.997 0.007 0.999
Pd 0.499 0.510 0.499
Pd 0.998 0.010 0.499
Pd 0.997 0.507 0.999
F 0.643 0.842 0.786
F 0.863 0.021 0.668
F 0.042 0.037 0.185
F 0.439 0.831 0.253
F 0.647 0.108 0.884
F 0.557 0.183 0.744
F 0.354 0.173 0.211
F 0.133 0.993 0.330
F 0.026 0.248 0.045
F 0.917 0.751 0.529
F 0.746 0.438 0.537
F 0.716 0.017 0.047
F 0.279 0.998 0.951
F 0.251 0.582 0.461
F 0.080 0.269 0.469
F 0.969 0.766 0.953
F 0.567 0.761 0.969
F 0.241 0.934 0.538
F 0.427 0.253 0.029
F 0.756 0.087 0.460
F 0.551 0.941 0.598
F 0.452 0.490 0.897
F 0.543 0.524 0.100
F 0.446 0.080 0.400
F 0.150 0.343 0.833
F 0.846 0.668 0.165
F 0.057 0.451 0.620
F 0.939 0.569 0.378
F 0.577 0.765 0.462
F 0.233 0.581 0.037
F 0.420 0.256 0.537
F 0.762 0.434 0.961
F 0.006 0.404 0.245
F 0.954 0.979 0.813
F 0.348 0.906 0.113
F 0.865 0.298 0.760
F 0.990 0.610 0.755
F 0.196 0.183 0.696
F 0.130 0.717 0.238
F 0.660 0.511 0.303
F 0.336 0.504 0.696
F 0.800 0.833 0.301
Mn has 6 F at 1.85–2.06 Å; V has 6 F at 1.69–1.98 Å; Pd has 4 F at 1.96–1.99 Å.
Volume 14.65 Å³/atom. Energy +4.4 meV/atom.

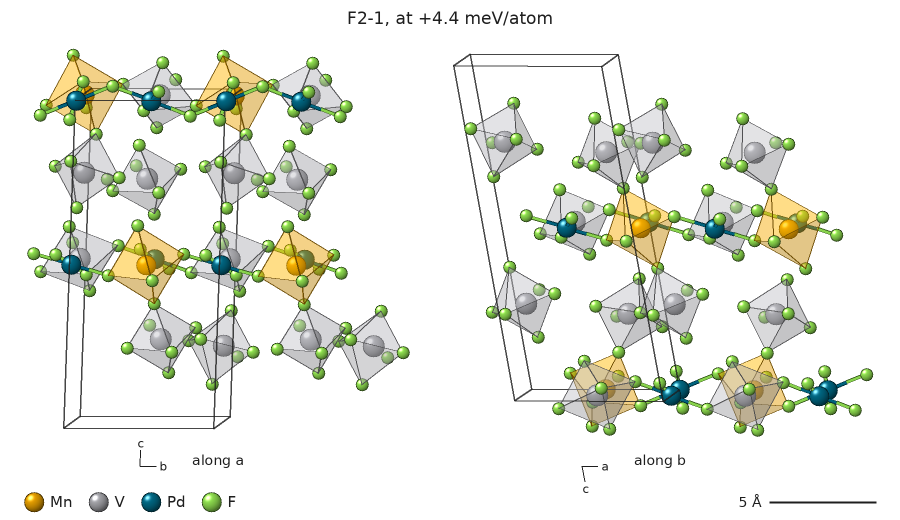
F2-1, at +4.4 meV/atom, seen along a (left) and along b (right), with its conventional cell outlined. Polyhedra are drawn round Mn and V.

The special quasirandom structure of F2, relaxed:
P1; a 7.183, b 7.292, c 15.351, α 81.8, β 81.4, γ 89.9
Mn 0.000 0.008 0.999
Mn 0.999 0.508 0.999
V 0.852 0.514 0.246
V 0.147 0.503 0.752
V 0.199 0.910 0.219
V 0.800 0.106 0.778
V 0.499 0.508 0.999
V 0.500 0.007 0.499
Pd 0.000 0.507 0.499
Pd 0.500 0.009 0.999
Pd 0.500 0.507 0.499
Pd 0.000 0.007 0.499
F 0.710 0.891 0.781
F 0.998 0.074 0.705
F 0.066 0.992 0.126
F 0.326 0.799 0.295
F 0.618 0.152 0.869
F 0.673 0.216 0.703
F 0.290 0.125 0.217
F 0.002 0.942 0.293
F 0.070 0.270 0.986
F 0.917 0.749 0.533
F 0.737 0.424 0.538
F 0.761 0.055 0.044
F 0.238 0.961 0.954
F 0.262 0.590 0.459
F 0.083 0.266 0.465
F 0.928 0.747 0.012
F 0.579 0.755 0.959
F 0.243 0.929 0.537
F 0.420 0.262 0.039
F 0.756 0.086 0.461
F 0.548 0.942 0.606
F 0.476 0.485 0.891
F 0.523 0.532 0.108
F 0.452 0.073 0.392
F 0.081 0.579 0.862
F 0.918 0.438 0.136
F 0.175 0.414 0.652
F 0.825 0.602 0.346
F 0.576 0.770 0.470
F 0.238 0.576 0.021
F 0.423 0.245 0.528
F 0.761 0.441 0.978
F 0.010 0.353 0.283
F 0.934 0.025 0.873
F 0.381 0.865 0.129
F 0.904 0.343 0.786
F 0.989 0.663 0.715
F 0.238 0.307 0.805
F 0.095 0.674 0.211
F 0.655 0.379 0.271
F 0.343 0.638 0.727
F 0.761 0.710 0.193
Mn has 6 F at 1.80–2.08 Å; V has 6 F at 1.69–2.06 Å; Pd has 4 or 6 F at 1.95–2.17 Å.
Volume 14.57 Å³/atom. Energy +7.6 meV/atom.

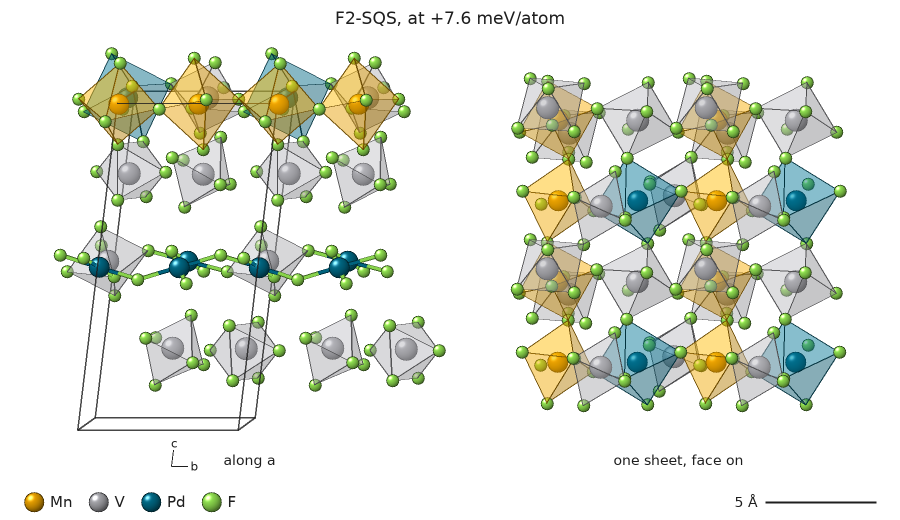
F2-SQS, at +7.6 meV/atom, seen along a (left) and as one sheet, face on (right), with its conventional cell outlined. Polyhedra are drawn round Mn, V and Pd where four to nine neighbours enclose it.

## Framework F3

Framework F3 was taken from state S101. In its cell of 54 atoms, V, Mn and Pd share sites, which gives 13860 arrangements. With the shared sites taken as alike it has space group P1, and 1 symmetry operations map the cell on itself. 566 distinct ones were relaxed. A lattice cluster expansion proposed most of them, by importance sampling, but every energy is the potential's own. In 210 the atoms left the framework as they relaxed.

At 300 K, kT = 0.02585 eV. For F3, the 10 largest terms g exp(−ΔE/kT), with ΔE in eV for the cell of 54 atoms above its lowest ordering, and g the number of arrangements that an ordering stands for:
1 × exp(−0.0000/0.02585) = 1
1 × exp(−0.2168/0.02585) = 0.0002284
1 × exp(−0.3343/0.02585) = 2.42e-06
1 × exp(−0.5856/0.02585) = 1.452e-10
1 × exp(−0.5929/0.02585) = 1.097e-10
1 × exp(−0.6177/0.02585) = 4.198e-11
1 × exp(−0.6226/0.02585) = 3.471e-11
1 × exp(−0.7539/0.02585) = 2.163e-13
1 × exp(−0.7763/0.02585) = 9.092e-14
1 × exp(−0.8617/0.02585) = 3.345e-15
The other 556 orderings add 3.109e-15.
Z = 1, so F = −kT ln Z = 0.0000 eV for the cell, or 0.00 meV/atom. The mean ΔE is 0.0001 eV, so S = ln Z + ⟨ΔE⟩/kT = 0.000 + 0.002 = 0.002 k for the cell, against ln 13860 = 9.537 k for a random arrangement.

At 900 K, kT = 0.07756 eV. For F3, the 10 largest terms g exp(−ΔE/kT), with ΔE in eV for the cell of 54 atoms above its lowest ordering, and g the number of arrangements that an ordering stands for:
1 × exp(−0.0000/0.07756) = 1
1 × exp(−0.2168/0.07756) = 0.06113
1 × exp(−0.3343/0.07756) = 0.01343
1 × exp(−0.5856/0.07756) = 0.0005256
1 × exp(−0.5929/0.07756) = 0.0004787
1 × exp(−0.6177/0.07756) = 0.0003475
1 × exp(−0.6226/0.07756) = 0.0003262
1 × exp(−0.7539/0.07756) = 6.003e-05
1 × exp(−0.7763/0.07756) = 4.497e-05
1 × exp(−0.8617/0.07756) = 1.496e-05
The other 556 orderings add 5.218e-05.
Z = 1.076, so F = −kT ln Z = -0.0057 eV for the cell, or -0.11 meV/atom. The mean ΔE is 0.0175 eV, so S = ln Z + ⟨ΔE⟩/kT = 0.074 + 0.226 = 0.300 k for the cell, against ln 13860 = 9.537 k for a random arrangement.

For F3 against temperature: the mean energy and the free energy of the arrangements (meV/atom above the lowest state, without vibrations), their entropy and heat capacity (k per atom), the lowest ordering's share, and the Warren–Cowley parameters of nearest shared sites (V-Mn, V-Pd, Mn-Pd), which are negative where unlike neighbours are commoner than by chance. Where the atoms' sizes differ much, that shell can miss the longer bonds, and since the parameters are normalised by the overall composition they can then pass their usual bounds. An ordering's symmetry copies count as arrangements here. A random arrangement's entropy is 0.177 k per atom.
100 K: E +6.1, F +6.1, S 0.000, C 0.000, lowest 100%, α -0.44 -0.08 -1.16
200 K: E +6.1, F +6.1, S 0.000, C 0.000, lowest 100%, α -0.44 -0.08 -1.16
300 K: E +6.1, F +6.1, S 0.000, C 0.000, lowest 100%, α -0.44 -0.08 -1.16
450 K: E +6.2, F +6.1, S 0.000, C 0.002, lowest 100%, α -0.44 -0.08 -1.16
600 K: E +6.2, F +6.1, S 0.002, C 0.006, lowest 98%, α -0.44 -0.08 -1.15
750 K: E +6.3, F +6.1, S 0.003, C 0.010, lowest 96%, α -0.44 -0.08 -1.14
900 K: E +6.5, F +6.0, S 0.006, C 0.014, lowest 93%, α -0.44 -0.08 -1.13
1050 K: E +6.7, F +5.9, S 0.008, C 0.017, lowest 89%, α -0.44 -0.08 -1.11
1200 K: E +6.9, F +5.8, S 0.010, C 0.021, lowest 85%, α -0.44 -0.08 -1.10
1500 K: E +7.6, F +5.5, S 0.016, C 0.029, lowest 76%, α -0.42 -0.09 -1.08
1800 K: E +8.4, F +5.0, S 0.022, C 0.038, lowest 67%, α -0.40 -0.10 -1.05

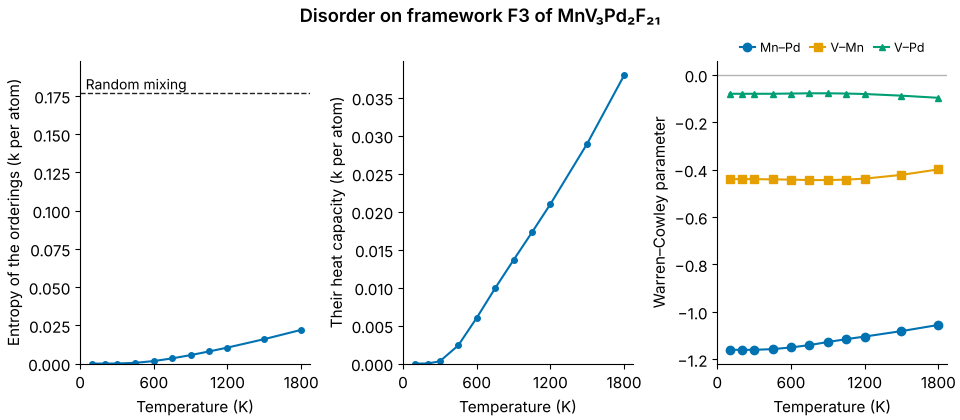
The orderings of framework F3 in equilibrium, without vibrations. Their entropy is 0.000 k per atom at 300 K and 0.006 at 900 K, against 0.177 for random mixing. A negative Warren–Cowley parameter means that unlike neighbours are commoner than by chance.

The lowest ordering of F3:
P1; a 7.037, b 7.168, c 15.917, α 87.7, β 80.8, γ 88.0
Mn 0.983 0.606 0.503
Mn 0.504 0.903 0.005
V 0.893 0.566 0.272
V 0.081 0.560 0.729
V 0.262 0.929 0.234
V 0.780 0.001 0.774
V 0.501 0.404 0.008
V 0.485 0.107 0.498
Pd 0.001 0.908 0.008
Pd 0.484 0.608 0.500
Pd 0.985 0.107 0.499
Pd 0.001 0.408 0.008
F 0.645 0.831 0.741
F 0.967 0.789 0.782
F 0.360 0.839 0.125
F 0.454 0.810 0.268
F 0.618 0.179 0.768
F 0.910 0.049 0.675
F 0.373 0.134 0.209
F 0.153 0.987 0.334
F 0.930 0.156 0.052
F 0.929 0.850 0.473
F 0.724 0.579 0.548
F 0.888 0.619 0.166
F 0.176 0.362 0.681
F 0.240 0.635 0.454
F 0.033 0.360 0.532
F 0.071 0.661 0.965
F 0.457 0.660 0.977
F 0.424 0.352 0.540
F 0.547 0.145 0.036
F 0.546 0.863 0.457
F 0.552 0.037 0.595
F 0.441 0.340 0.912
F 0.560 0.462 0.105
F 0.425 0.183 0.401
F 0.937 0.116 0.827
F 0.029 0.363 0.253
F 0.290 0.685 0.708
F 0.810 0.784 0.306
F 0.229 0.025 0.536
F 0.238 0.384 0.060
F 0.744 0.188 0.460
F 0.764 0.428 0.956
F 0.145 0.681 0.256
F 0.661 0.935 0.885
F 0.058 0.984 0.189
F 0.116 0.480 0.828
F 0.731 0.826 0.042
F 0.845 0.493 0.739
F 0.274 0.985 0.973
F 0.929 0.520 0.387
F 0.039 0.669 0.622
F 0.675 0.463 0.293
Mn has 6 F at 1.84–2.07 Å; V has 6 F at 1.69–1.99 Å; Pd has 4 F at 1.94–2.00 Å.
Volume 14.66 Å³/atom. Energy +6.1 meV/atom.

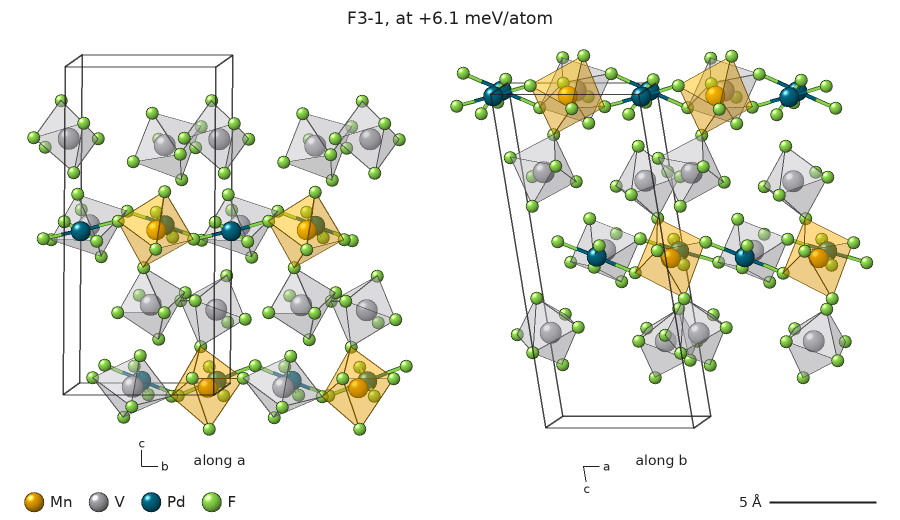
F3-1, at +6.1 meV/atom, seen along a (left) and along b (right), with its conventional cell outlined. Polyhedra are drawn round Mn and V.

The special quasirandom structure of F3, relaxed:
P1; a 7.315, b 7.514, c 14.290, α 96.6, β 94.0, γ 90.1
Mn 0.951 0.475 0.748
Mn 0.065 0.388 0.506
V 0.055 0.466 0.258
V 0.749 0.057 0.235
V 0.459 0.557 0.995
V 0.564 0.894 0.524
V 0.062 0.903 0.538
V 0.959 0.545 0.000
Pd 0.190 0.061 0.768
Pd 0.464 0.061 0.996
Pd 0.968 0.037 0.992
Pd 0.566 0.393 0.518
F 0.311 0.173 0.681
F 0.019 0.259 0.799
F 0.567 0.086 0.141
F 0.604 0.136 0.317
F 0.338 0.866 0.747
F 0.018 0.972 0.663
F 0.688 0.837 0.225
F 0.935 0.030 0.311
F 0.040 0.767 0.015
F 0.116 0.110 0.488
F 0.307 0.444 0.546
F 0.003 0.534 0.130
F 0.888 0.671 0.703
F 0.818 0.343 0.474
F 0.022 0.663 0.504
F 0.897 0.315 0.984
F 0.535 0.321 0.014
F 0.628 0.649 0.536
F 0.392 0.802 0.979
F 0.503 0.137 0.505
F 0.631 0.954 0.641
F 0.501 0.523 0.879
F 0.433 0.608 0.114
F 0.510 0.833 0.405
F 0.060 0.944 0.859
F 0.887 0.602 0.307
F 0.731 0.382 0.720
F 0.165 0.278 0.210
F 0.809 0.944 0.496
F 0.720 0.622 0.024
F 0.320 0.848 0.552
F 0.205 0.481 0.975
F 0.823 0.294 0.230
F 0.359 0.154 0.866
F 0.894 0.016 0.133
F 0.891 0.561 0.871
F 0.234 0.124 0.043
F 0.176 0.549 0.777
F 0.691 0.988 0.944
F 0.113 0.380 0.380
F 0.015 0.370 0.630
F 0.234 0.620 0.280
Mn has 6 F at 1.72–2.12 Å; V has 5 or 6 F at 1.70–1.98 Å, not counting any longer bonds; Pd has 4 or 6 F at 1.83–2.17 Å.
Volume 14.41 Å³/atom. Energy +75.6 meV/atom.

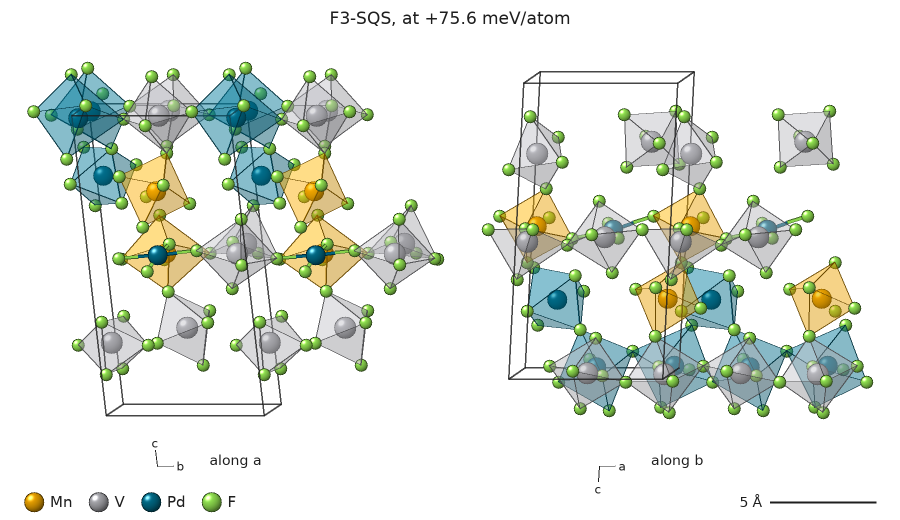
F3-SQS, at +75.6 meV/atom, seen along a (left) and along b (right), with its conventional cell outlined. Polyhedra are drawn round Mn, V and Pd where four to nine neighbours enclose it.

## Competing phases

157 phases of these elements were relaxed in the same potential. They are known or predicted structures, some with an element swapped. The lowest mixture of them with the composition MnV3Pd2F21, by shares of the atoms, with formation energies in eV per atom:
0.3333 of VF5 (Pnma), -2.5727
0.0741 of MnF3 (C2/c), -2.6757
0.1481 of MnPdF6 (R-3), -1.9500
0.4444 of VPdF6 (P-1), -2.2449
The mixture's formation energy is -2.3424 and that of the lowest state of MnV3Pd2F21 is -2.3241 eV per atom, so the crystal lies 18.3 meV/atom above the mixture at 0 K, without zero-point energy. At 0 K in this potential, MnV3Pd2F21 is unstable against decomposition into VF5, MnF3, MnPdF6 and VPdF6. A competing phase that the list lacks would raise that height.

Other phases, with the space group that each started in, its formation energy in eV per atom and its height in meV per atom above that mixture's plane:
VF5 (Pnma) -2.572, +1
VF5 (P212121) -2.571, +2
PdF3 (R-3c) -1.222, +2
PdF3 (R-3) -1.222, +2
MnF3 (Pnma) -2.671, +4
PdF2 (P21/c) -1.232, +5
VF4 (P21/c) -2.841, +8
VF4 (Pnma) -2.824, +25
VF4 (P21/c) -2.824, +26
PdF2 (Pa-3) -1.210, +27
MnF3 (P4/mbm) -2.640, +35
PdF2 (P42/mnm) -1.197, +40
MnVF6 (R-3) -2.928, +43
VF4 (P21/c) -2.806, +44
VF5 (Pnma) -2.515, +58
Pd2F5 (C2/c) -1.165, +65
V2F7 (Imma) -2.962, +73
V2F9 (P63/mcm) -2.623, +76
Mn2F7 (P21) -2.427, +83
Mn2F7 (P21) -2.426, +84
V2F9 (P63/mcm) -2.613, +86
Mn2F5 (P-1) -2.800, +88
PdF3 (P321) -1.130, +94
Mn2F7 (Imma) -2.404, +106
Mn2F7 (C2/c) -2.401, +109
Mn2F5 (C2/c) -2.779, +110
MnF4 (I41/a) -2.265, +112
PdF4 (I41md) -1.104, +113
MnF4 (C2/c) -2.253, +125
MnF4 (P21/c) -2.249, +129
VF3 (C2/c) -3.130, +136
VF3 (R-3c) -3.129, +136
VF3 (Pnma) -3.127, +138
Mn3F7 (C2) -2.830, +143
MnF4 (P42/mnm) -2.230, +148
V2F7 (C2/c) -2.878, +156
Mn2F5 (C2/c) -2.727, +161
V2F7 (C2/c) -2.861, +173
Mn7F16 (R-3) -2.825, +175
MnVF5 (C2/c) -3.043, +182
MnF2 (P42/mnm) -2.962, +210
MnF2 (Pbcn) -2.960, +212
MnF2 (P4/nbm) -2.926, +246
MnF5 (Pbcm) -1.766, +414
MnF5 (P21) -1.759, +421
MnF5 (Pnma) -1.753, +427
MnF5 (Cmce) -1.739, +441
MnV2F7 (C2/c) -2.988, +457
PdF5 (C2/c) -0.741, +470
Mn2VF6 (P42/mnm) -2.943, +491
V2F5 (C2/c) -2.980, +582
MnVF4 (Cmmm) -2.934, +631
Pd2F13 (P-1) -0.544, +663
PdF6 (Pnma) -0.539, +670
MnF6 (R-3) -1.345, +693
MnF6 (Pnma) -1.345, +693
MnF6 (Im-3m) -1.315, +722
MnV2F6 (P42/mnm) -2.925, +771
VF2 (P42/mnm) -2.909, +1049
VF2 (Pbcn) -2.897, +1061
F2 (C2/c) 0.000, +1187
F2 (Cmce) 0.001, +1188
F2 (C2/m) 0.002, +1189
Pd (Fm-3m) 0.000, +1336
Pd (P63/mmc) 0.014, +1350
Pd (P63/mmc) 0.030, +1366
VPd17 (C2/m) -0.105, +1684
MnPd11 (Immm) -0.130, +1690
MnPd10 (C2/m) -0.142, +1721
MnPd9 (P4/m) -0.156, +1760
VPd11 (Cmmm) -0.155, +1861
MnPd7 (Fm-3m) -0.198, +1864
MnPd7 (Cmmm) -0.193, +1868
VPd8 (I4/mmm) -0.202, +2041
MnPd5 (Cmmm) -0.260, +2044
MnPd5 (P-62m) -0.234, +2070
VPd7 (I4/mmm) -0.202, +2154
MnPd4 (I4/m) -0.289, +2207
V2Pd13 (P-1) -0.200, +2224
Mn3Pd11 (Cmmm) -0.322, +2258
MnPd3 (Pm-3m) -0.368, +2420
MnPd3 (I4/mmm) -0.360, +2427
MnPd3 (P63/mmc) -0.351, +2437
MnPd3 (I4/mmm) -0.346, +2441
VPd5 (Cmmm) -0.250, +2447
Mn3VPd12 (P4/mmm) -0.358, +2576
Mn2VPd9 (P4/mmm) -0.356, +2628
V3Pd13 (Amm2) -0.238, +2629
Mn3Pd7 (C2/m) -0.403, +2674
MnVPd6 (P4/mmm) -0.354, +2728
MnPd2 (Pnma) -0.431, +2840
MnPd2 (Immm) -0.380, +2891
Mn11Pd21 (P4/mmm) -0.417, +2915
VPd3 (Pmmn) -0.316, +3061
Mn3Pd5 (Cmmm) -0.452, +3061
VPd3 (I4/mmm) -0.315, +3062
VPd3 (I4/mmm) -0.302, +3075
VPd3 (Pm-3m) -0.289, +3088
Mn7Pd9 (I4/mmm) -0.462, +3414
V3Pd7 (C2/m) -0.284, +3502
VPd2 (Immm) -0.352, +3705
MnPd (P4/mmm) -0.469, +3770
MnPd (Pm-3m) -0.469, +3770
VPd2 (Pnma) -0.283, +3774
V11Pd21 (P4/mmm) -0.262, +3881
V3Pd5 (Cmmm) -0.269, +4128
V2Pd3 (I4/mmm) -0.290, +4311
V5Pd7 (C2/m) -0.295, +4442
V4Pd5 (I4/mmm) -0.252, +4713
VPd (P4/mmm) -0.271, +5147
VPd (Pmma) -0.254, +5164
VPd (P4/nmm) -0.248, +5170
V3Pd2 (I4/mmm) -0.249, +5986
V3Pd2 (P2/m) -0.174, +6060
V2Pd (P4/nmm) -0.218, +6561
V2Pd (Fmmm) -0.202, +6576
Mn (I-43m) 0.000, +7141
Mn (P4132) 0.033, +7174
Mn (Fm-3m) 0.045, +7186
V3Pd (Pm-3n) -0.182, +7277
V3Pd (Cmmm) -0.145, +7314
Mn3V (Fm-3m) -0.047, +7684
V4Pd (Fmmm) -0.114, +7753
V13Pd3 (Amm2) -0.147, +7822
Mn2V (I4/mmm) -0.073, +7854
Mn3V (P63/mmc) 0.127, +7858
Mn5V3 (Cmmm) -0.145, +7880
Mn2V (P63/mmc) -0.031, +7897
V5Pd (C2/m) -0.145, +7995
V5Pd (Cmmm) -0.119, +8021
MnV (Pm-3m) -0.237, +8084
Mn2V3 (P4/mmm) -0.196, +8360
V7Pd (I4/mmm) -0.102, +8378
Mn3V5 (P4/mmm) -0.204, +8412
MnV2 (I4/mmm) -0.187, +8527
MnV3 (Immm) -0.132, +8778
MnV3 (Fm-3m) -0.106, +8805
V13Pd (P-1) -0.074, +8843
MnV3 (Pm-3n) -0.063, +8848
Mn2V9 (C2/m) -0.093, +8978
Mn3V13 (Amm2) -0.080, +8978
MnV5 (C2/m) -0.084, +9023
Mn2V13 (P-1) -0.064, +9121
MnV8 (I4/mmm) -0.053, +9185
MnV10 (C2/m) -0.042, +9244
MnV14 (P-1) -0.030, +9312
MnV15 (Cmmm) -0.026, +9326
V (Im-3m) 0.000, +9500
V (Fm-3m) 0.234, +9734
V (P63/mmc) 0.262, +9762

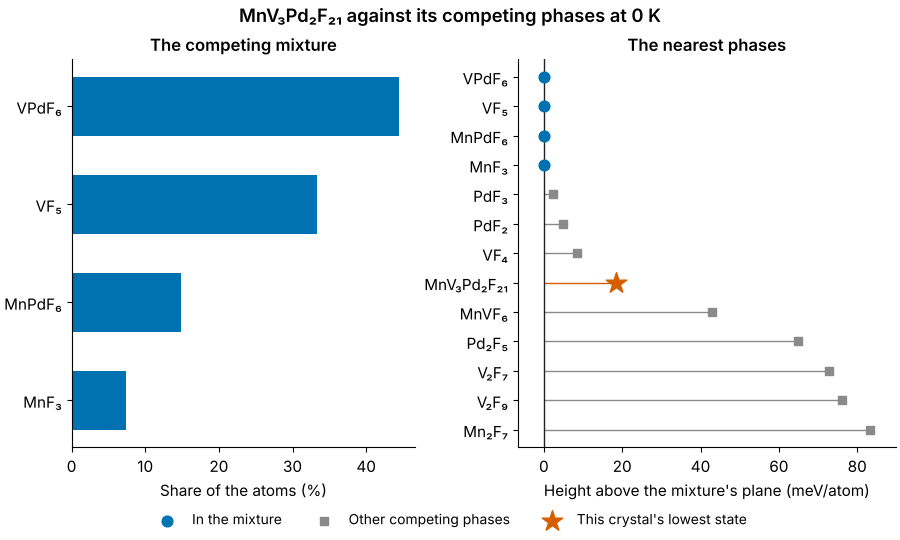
At 0 K the lowest state of MnV3Pd2F21 lies 18.3 meV/atom above the lowest mixture of the competing phases that were tried, which by shares of the atoms is 44% VPdF6, 33% VF5, 15% MnPdF6 and 7.4% MnF3. On the right, the lowest form of each nearby phase is set against a plane through the mixture's energies.

## The polymorphs against temperature

A polymorph is one ordered structure, or one framework with all its orderings, and states of nearly the same structure count as one. Its free energy is its static energy, with the free energy of its own orderings if it has any, plus harmonic vibrations, which for a framework are interpolated between those of up to three orderings. The symmetry copies of a framework's lowest ordering don't count as entropy in it, though some may remain where its symmetry wasn't found. Polymorphs don't mix: at each temperature the crystal takes the one of lowest free energy. The harmonic estimate flatters floppy frameworks, above all when hot, and knows nothing of melting. Orderings are worked out for only a few frameworks at most, so any other polymorph has no entropy of mixing, and its free energy is an upper bound.

The polymorphs in order of free energy at 300 K, with the space group (at a tolerance of its own, so it can differ from the other tables') and the volume in Å³/atom of the lowest state, and the energy in meV per atom above the products: static, and then the free energy at 100, 300, 600 and 900 K:
F1, P1, 14.26: +18.1; +18.6, +16.8, +58.1, +116.5 (orderings of one framework)
F2, P1, 14.65: +22.7; +22.7, +19.9, +59.9, +117.1 (orderings of one framework)
F3, P1, 14.66: +24.4; +24.4, +21.3, +60.8, +117.6 (orderings of one framework)
S144, P-1, 14.95: +25.7; +25.9, +23.2, +63.4, +120.9
S220, P1, 13.89: +28.1; +27.8, +23.6, +61.7, +117.0
S165, P1, 13.64: +26.2; +26.5, +23.8, +63.8, +121.2
S160, P1, 13.69: +26.1; +26.5, +24.0, +64.3, +122.0
S180, P1, 13.72: +26.5; +26.9, +24.4, +64.7, +122.3
S172, P1, 13.64: +26.4; +26.9, +24.4, +64.9, +122.7
S189, P1, 13.81: +26.8; +27.1, +24.4, +64.6, +122.1
S169, P1, 13.66: +26.3; +26.9, +24.5, +65.2, +123.1
S182, P1, 13.67: +26.6; +27.0, +24.5, +65.0, +122.5
S176, P1, 13.59: +26.5; +26.9, +24.6, +65.2, +123.1
S252, P1, 13.91: +29.2; +28.9, +24.6, +62.5, +117.6
S272, P1, 14.09: +30.0; +29.4, +24.7, +61.8, +116.2
S168, P-1, 14.89: +26.3; +26.9, +24.8, +66.0, +124.4
S336, P1, 13.49: +31.4; +29.8, +26.5, +65.2, +121.0
S237, P-1, 14.12: +28.8; +28.8, +26.6, +67.4, +125.3
S324, P-1, 14.05: +31.1; +29.5, +26.6, +65.9, +122.3
S364, P1, 14.25: +32.0; +31.7, +27.6, +65.6, +120.9
S401, P1, 13.54: +33.0; +31.5, +28.3, +67.2, +123.2
S471, P1, 14.85: +34.7; +34.0, +29.6, +67.2, +122.1
S730, P1, 14.76: +39.1; +38.2, +33.7, +71.0, +125.6
S571, P-1, 12.75: +36.6; +37.0, +34.5, +74.8, +132.4

Would MnV3Pd2F21 split into other compounds? At each temperature in K, its lowest polymorph, that polymorph's free energy in meV per atom above the products', so that it splits where this is positive, and the reaction:
0 (static): S1, +18.3; 2 MnV3Pd2F21 → 3 VF5 + MnF3 + MnPdF6 + 3 VPdF6
100: F1, +18.6; 2 MnV3Pd2F21 → 3 VF5 + 2 MnF3 + 3 VPdF6 + PdF3
200: F1, +17.7; 2 MnV3Pd2F21 → 3 VF5 + 2 MnF3 + 3 VPdF6 + PdF3
300: F1, +16.8; 2 MnV3Pd2F21 → 3 VF5 + 2 MnF3 + 3 VPdF6 + PdF3
450: F1, +34.3; MnV3Pd2F21 → MnF3 + VPdF6 + PdF2 + 2 VF5 (gas)
600: F1, +58.1; 2 MnV3Pd2F21 → MnF3 + MnVF6 + 4 PdF2 + 5 VF5 (gas)
750: F1, +86.5; 2 MnV3Pd2F21 → Mn2F5 + 4 PdF2 + VF4 (gas) + 5 VF5 (gas)
900: S272, +116.2; 2 MnV3Pd2F21 → Mn2F5 + 4 PdF2 + VF4 (gas) + 5 VF5 (gas)

In this potential, at 100, 200 and 300 K MnV3Pd2F21 is unstable, and would split into MnF3, PdF3, VF5 and VPdF6; at 450 K it is unstable, and would split into MnF3, PdF2, VPdF6 and VF5 gas; at 600 K it is unstable, and would split into MnF3, MnVF6, PdF2 and VF5 gas; at 750 and 900 K it is unstable, and would split into Mn2F5, PdF2, VF4 gas and VF5 gas. The products are the lowest mixture of the competing phases at each temperature, as ordered harmonic solids or ideal gases at 1 bar. There are no liquids, so a temperature at which a gas appears is rough. They form no solid solutions, which flatters a hot crystal. Nothing here says how fast it would split. Among the products at 0 K, MnF3, MnPdF6 and VPdF6 came from a known structure with an element swapped. VF5 had over 1% of imaginary modes in a small supercell, which were counted as real, so the products' free energy is rough.

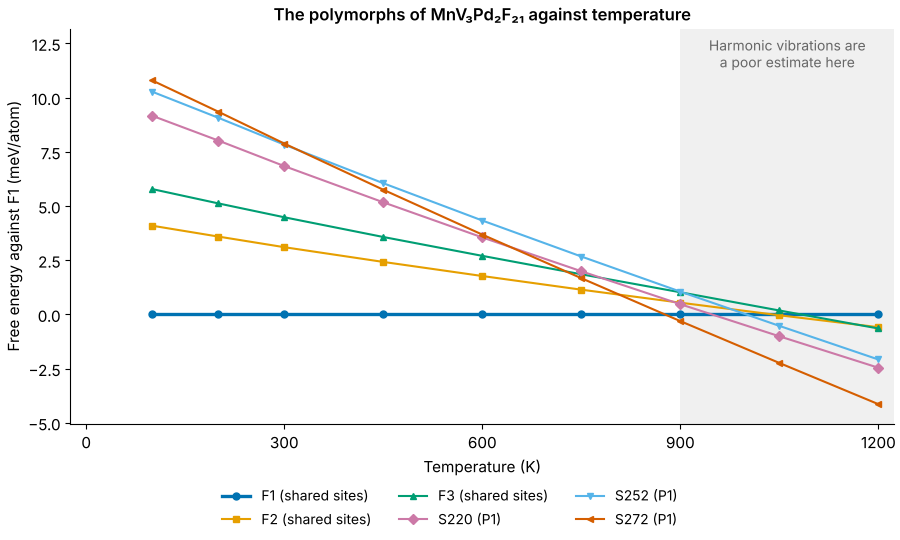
The free energies of the 6 polymorphs that come nearest to the lowest at some temperature up to 900 K, each with harmonic vibrations and any orderings of its own. The lowest is F1 from 100 to 750 K and S272 at 900 K. The next is F2 at 300 K, 3.1 meV/atom higher, and F1 at 900 K, 0.3 meV/atom higher.

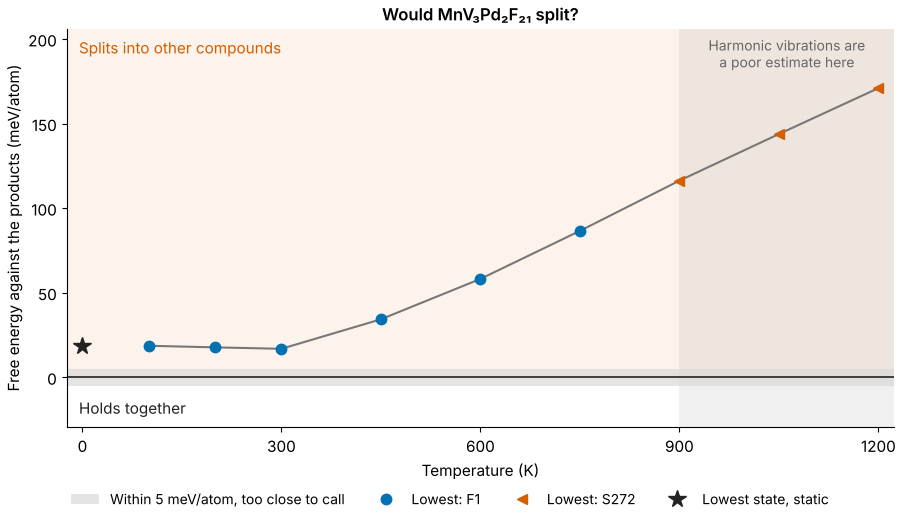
The free energy of the lowest polymorph against the lowest products at each temperature, in the learned potential with harmonic vibrations on both sides. It lies at +16.8 meV/atom at 300 K and +116.2 at 900 K. The products are MnF3, PdF3, VF5 and VPdF6 at 300 K, and Mn2F5, PdF2, VF4 gas and VF5 gas at 900 K. They form no solid solutions, and nothing is allowed to melt.
